# Inelastic neutron scattering: ZrTa2In3F23, polymorph F2

The nominal charges in ZrTa2In3F23 are Zr +4, Ta +5, In +3 and F -1.

The phonons here are calculated in the learned interatomic potential that was used for the structure search.

A neutron that creates a phonon loses that phonon's energy, so the scattering at each momentum transfer Q maps the spectrum. For one mode of angular frequency ω and eigenvector e, the strength is |Σ b·exp(−Q·U·Q/2)·(Q·e)/√m|²·(n + 1)·ħ/(2ω). Σ runs over the primitive cell's N atoms, b is the natural element's coherent scattering length in pymatgen's table, U the atom's mean square displacement, m its mass and n the mode's occupation. The dynamical matrix is taken at Q with the atoms' positions in its phases, so e already holds the phase factor through which the atoms interfere. S(Q, E) is the sum of the strengths in an energy bin, averaged over the directions of Q, and divided by N and by the bin's width. Modes under 0.1 THz are left out.

Polymorph F2's values are those of ordering F2-1 (P1, 58 atoms) alone. It stands for 100% of the weight at 300 K, which is its own and that of any other orderings that weren't calculated and are assigned to it. It is periodic, so disorder among the sites isn't included.

## Polymorph F2

The phonons are the learned potential's, from a supercell of 3016 atoms. In each of 40 shells of Q, 0.25 1/Å thick, 100 vectors were drawn at random. The table gives S(Q, E) in thousandths of fm² per meV and atom, averaged over ranges of Q in 1/Å. Empty rows are skipped. Below the optical modes the scattering comes from few of the vectors, and is the least sure. Warming fills the low modes, but its thermal factor also weakens every one-phonon line, so the warm spectrum can lie under the cold one at high energies.

| Energy (meV) | 20 K, Q 0 to 2 | 20 K, Q 2 to 4 | 20 K, Q 4 to 6 | 20 K, Q 6 to 8 | 20 K, Q 8 to 10 | 300 K, Q 2 to 10 |
| --- | --- | --- | --- | --- | --- | --- |
| 0.0 to 2.5 | 1.6 | 17.7 | 40.0 | 96.1 | 108.5 | 321.8 |
| 2.5 to 5.0 | 3.4 | 46.0 | 109.3 | 190.7 | 259.9 | 358.0 |
| 5.0 to 7.5 | 4.1 | 56.3 | 133.4 | 228.1 | 306.6 | 318.1 |
| 7.5 to 9.9 | 3.0 | 53.3 | 127.8 | 219.7 | 285.2 | 226.5 |
| 9.9 to 12.4 | 2.4 | 42.8 | 99.9 | 174.3 | 234.8 | 154.3 |
| 12.4 to 14.9 | 2.1 | 33.4 | 76.5 | 136.6 | 180.4 | 106.8 |
| 14.9 to 17.4 | 1.9 | 27.5 | 65.6 | 112.7 | 155.0 | 82.8 |
| 17.4 to 19.9 | 2.1 | 25.0 | 59.1 | 101.4 | 143.4 | 67.3 |
| 19.9 to 22.4 | 2.5 | 24.6 | 58.3 | 101.8 | 136.0 | 61.3 |
| 22.4 to 24.9 | 2.4 | 20.3 | 51.0 | 86.8 | 118.1 | 50.7 |
| 24.9 to 27.3 | 1.9 | 15.2 | 36.3 | 63.0 | 88.4 | 34.9 |
| 27.3 to 29.8 | 2.5 | 17.8 | 42.6 | 73.8 | 105.5 | 36.5 |
| 29.8 to 32.3 | 2.3 | 13.7 | 33.8 | 59.5 | 81.3 | 27.7 |
| 32.3 to 34.8 | 3.1 | 15.3 | 38.5 | 66.4 | 92.8 | 29.8 |
| 34.8 to 37.3 | 3.3 | 14.8 | 35.7 | 63.9 | 90.8 | 29.1 |
| 37.3 to 39.8 | 2.1 | 9.4 | 22.9 | 43.4 | 59.8 | 20.2 |
| 39.8 to 42.3 | 1.1 | 5.1 | 12.8 | 23.8 | 33.3 | 11.1 |
| 42.3 to 44.7 | 0.7 | 4.0 | 10.1 | 18.0 | 25.8 | 8.9 |
| 44.7 to 47.2 | 0.6 | 3.0 | 7.9 | 14.1 | 19.9 | 6.8 |
| 47.2 to 49.7 | 0.3 | 1.9 | 5.3 | 9.4 | 14.2 | 5.2 |
| 49.7 to 52.2 | 0.3 | 1.9 | 5.4 | 9.0 | 13.0 | 4.8 |
| 52.2 to 54.7 | 0.4 | 3.6 | 9.5 | 15.7 | 24.2 | 8.1 |
| 54.7 to 57.2 | 0.4 | 3.5 | 9.6 | 16.0 | 24.2 | 8.1 |
| 57.2 to 59.7 | 0.7 | 4.5 | 12.3 | 21.6 | 30.7 | 10.6 |
| 59.7 to 62.1 | 0.8 | 4.9 | 13.5 | 23.7 | 35.7 | 11.6 |
| 62.1 to 64.6 | 0.8 | 4.3 | 12.1 | 19.9 | 30.3 | 9.9 |
| 64.6 to 67.1 | 0.8 | 3.4 | 10.2 | 16.1 | 24.3 | 8.0 |
| 67.1 to 69.6 | 0.7 | 3.2 | 8.7 | 15.5 | 22.2 | 7.1 |
| 69.6 to 72.1 | 0.2 | 0.9 | 2.5 | 4.2 | 7.0 | 2.0 |
| 72.1 to 74.6 | 0.1 | 0.3 | 0.9 | 1.6 | 2.5 | 0.8 |
| 74.6 to 77.1 | 0.5 | 1.9 | 5.5 | 9.0 | 13.5 | 4.3 |
| 77.1 to 79.5 | 0.7 | 2.6 | 7.2 | 12.1 | 18.4 | 5.7 |
| 79.5 to 82.0 | 0.5 | 2.3 | 5.7 | 9.8 | 14.6 | 4.1 |
| 82.0 to 84.5 | 0.4 | 1.5 | 4.3 | 6.9 | 10.9 | 2.9 |
| 84.5 to 87.0 | 0.2 | 1.9 | 4.9 | 8.1 | 12.1 | 2.5 |
| 87.0 to 89.5 | 0.1 | 1.3 | 3.2 | 5.3 | 7.8 | 1.7 |
| 89.5 to 92.0 | 0.4 | 2.0 | 5.2 | 9.0 | 13.2 | 2.9 |
| 92.0 to 94.5 | 0.3 | 1.0 | 2.6 | 5.0 | 7.1 | 1.6 |
| 94.5 to 96.9 | 0.4 | 1.0 | 2.7 | 4.9 | 7.3 | 1.6 |

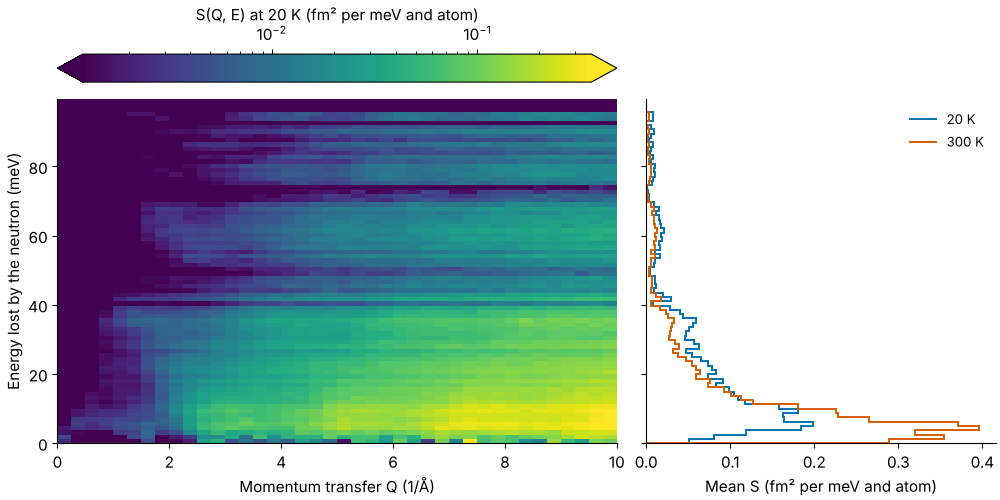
The coherent one-phonon scattering by a powder of F2 at 20 K (left, on a logarithmic scale), and its mean over Q from 2 to 10 1/Å at two temperatures (right). The speckle comes from sampling 100 vectors in each shell of Q.

These are the peaks of the mean spectrum at 20 K. A peak is a bin, 1.24 meV wide, that stands over three combined standard errors above the dip between it and any higher one. The search starts after the first bin that lies wholly above 0.1 THz, and at most the ten highest are listed.

| Energy (meV) | THz | S (fm² per meV and atom) | Standard error of S over ten batches of directions |
| --- | --- | --- | --- |
| 5.6 | 1.35 | 0.1984 | ±0.0030 |
| 9.3 | 2.25 | 0.1801 | ±0.0019 |
| 18.0 | 4.36 | 0.0911 | ±0.0008 |
| 20.5 | 4.96 | 0.0827 | ±0.0012 |
| 28.0 | 6.76 | 0.0632 | ±0.0005 |
| 35.4 | 8.56 | 0.0591 | ±0.0007 |
| 41.6 | 10.07 | 0.0292 | ±0.0004 |
| 56.5 | 13.67 | 0.0168 | ±0.0002 |
| 59.0 | 14.27 | 0.0192 | ±0.0002 |
| 61.5 | 14.88 | 0.0209 | ±0.0002 |

## Limits

As a test, six supercells were drawn from the harmonic phonons' own distribution of displacements, with zero-point motion. This is the rms force that the harmonic constants miss in them, as a share of the whole, at the first of 100, 300 and 600 K where it passes 40%. The test's supercell is smaller than the phonons', and has harmonic constants of its own. A large share need not shift an element's mean frequency much.

| T (K) | All atoms of F2 | F | Zr | In | Ta |
| --- | --- | --- | --- | --- | --- |
| 300 | 43% | 46% | 26% | 35% | 42% |

The bars cover the sampling alone. Incoherent scattering, absorption, scattering by several phonons and the modes' widths are left out, as is which Q and E an instrument can reach. For these phonons DFT's structure of F2 was relaxed afresh in the learned potential, which changed it by 4.3% in volume and up to 0.54 Å in an atom's place. The phonons are those of the result, which can differ from the search's structure too. With the force constants interpolated between the supercell's own wave vectors, F2 has imaginary modes down to 0.33i THz, which are left out of any sum that meets them. At q = (0, 1/6, 0) in the conventional cell's reciprocal axes, interpolation gives 0.33i THz, and a supercell that holds that wave vector gives 0.22 THz. So that mode is an artefact of the interpolation. False softness tends to overstate the atoms' thermal motion, and makes other values that hang on the lowest modes less sure. In F2 43% of the rms force at 300 K isn't harmonic, so its values at that temperature and above are rough. No separate long-range electric term is added to the phonons, so the splitting of longitudinal from transverse optical modes is missing at Γ and rough near it. Neutrons are strongly absorbed by natural In, and that absorption is left out.
